# Polymorphs under pressure: TaTi4NbVPS16Cl4, polymorph F1

DFT here is VASP in r²SCAN+rVV10.

The nominal charges in TaTi4NbVPS16Cl4 are Ta +5, Ti +4, Nb +5, V +5, P +5, S -2 and Cl -1.

## The polymorphs of TaTi4NbVPS16Cl4 under pressure

Pressure favours the denser polymorph, since its free energy rises at a rate equal to its volume. All are counted from F1, which has the lowest free energy at 300 K among those calculated in DFT, though it need not have the lowest static energy. To first order, one that lies ΔF above it and differs in volume by ΔV overtakes it at P = −ΔF/ΔV, where one GPa times one Å³ is 6.2415 meV. The static energy ΔE gives a second estimate, without vibrations or the orderings' entropy.

No new runs are needed for this. A static energy is that of the polymorph's lowest state, as it was relaxed for the ranking in r²SCAN+rVV10 without a U and with spins started parallel, with no spin–orbit coupling, and a volume is the mean over its states by their shares at 300 K. Some moments ended opposed in S75 and S88. The free energies are those of the polymorphs' ranking, which adds the learned potential's harmonic vibrations and the orderings' entropy to DFT's energies. A relaxation settles a volume only roughly, so a ΔV within a chosen 0.5%, here 0.1 Å³/atom, is taken to leave the crossing unresolved.

| polymorph | volume (Å³/atom) | ΔV (Å³/atom) | ΔF at 300 K (meV/atom) | static ΔE (meV/atom) | crossing at 300 K (GPa) | static crossing (GPa) |
| --- | --- | --- | --- | --- | --- | --- |
| F1 | 19.943 | 0.000 | 0.00 | 0.00 | — | — |
| F2 | 19.928 | -0.015 | +0.30 | +0.37 | unresolved | unresolved |
| F3 | 19.919 | -0.024 | +1.68 | +2.16 | unresolved | unresolved |
| S42 | 20.198 | +0.255 | +4.06 | +4.88 | none | none |
| S84 | 19.905 | -0.038 | +8.05 | +8.48 | unresolved | unresolved |
| S78 | 19.904 | -0.039 | +9.11 | +10.41 | unresolved | unresolved |
| S75 | 20.008 | +0.065 | +9.36 | +10.56 | unresolved | unresolved |
| S88 | 19.868 | -0.075 | +10.75 | +11.77 | unresolved | unresolved |
| S95 | 19.884 | -0.059 | +11.55 | +13.52 | unresolved | unresolved |
| S97 | 19.914 | -0.029 | +11.85 | +13.74 | unresolved | unresolved |

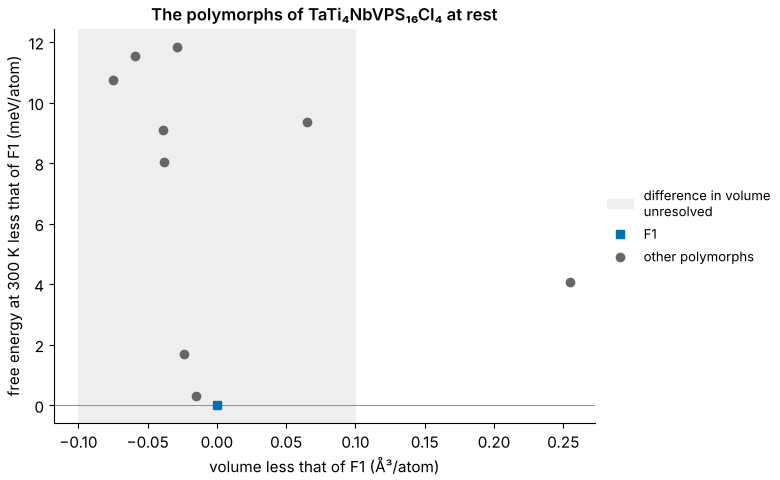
Each polymorph's free energy at 300 K against its static volume, both counted from those of F1. Pressure favours the points to the left.

First order neglects that two polymorphs may compress differently, so it holds only at a pressure that is small beside the bulk modulus. No polymorph that is more than 0.5% denser overtakes F1 at 300 K. Allowing for a volume that is up to 0.1 Å³/atom smaller than calculated, F2, F3, S84, S78, S75, S88, S95 and S97 might overtake F1 too.

### How far to trust it

The thermal terms are the learned potential's and harmonic, which is poor for a polymorph with soft modes, and nothing here measures their error. The volumes are static ones at rest, so thermal expansion is left out. Only polymorphs that were calculated in DFT are compared, so a denser one that is high at rest would be missed, and so would decomposition into other compounds. The first-order comparison has no U, whose effect on that order wasn't calculated.

## Warnings and later runs

These are from the report's output for this calculation, and apply here too.

warning: There is no bulk modulus for F1, so how far first order holds is unknown.
